# Permittivity and Born charges: Ca2GaBr3O10, polymorph S15

The nominal charges in Ca2GaBr3O10 are Ca +2, Ga +1, Br +5 and O -2.

## The electrons' response

A steady field polarises the electrons while the nuclei stay where they are. Density-functional perturbation theory gives that response, local fields included, here in HSE06 in our DFT code, starting from a mesh of 4×3×2 k-points. The cell is the one that was relaxed for the vibrations, in r²SCAN+rVV10, and the axes are its Cartesian ones. In the relaxation for the vibrations an atom moved by 0.73 Å, so this structure differs from the one that VASP relaxed. The gap in this run is 3.37 eV.

It printed the following, with the sites numbered from 0 in the order O1, O2, O3, O4, O5, O6, O7, O8, O9, O10, O11, O12, O13, O14, O15, O16, O17, O18, O19, O20, Ca1, Ca2, Ca3, Ca4, Ga1, Ga2, Br1, Br2, Br3, Br4, Br5, Br6.

```
  ε∞ (high-frequency dielectric tensor):
        2.454161    -0.012309    -0.013435
       -0.012309     2.555363     0.005468
       -0.013435     0.005468     2.291753
  Born effective charges Z* (e; rows j = field, columns β = displacement):
    site 0:
        -0.00675    0.00002    0.00445
         0.00128   -0.00752    0.02279
         0.00203   -0.00504   -0.00597
    site 1:
        -0.00063   -0.00333   -0.00009
         0.02154   -0.01548   -0.03180
         0.01909   -0.01867   -0.05423
    site 2:
        -0.11880    0.07562    0.12345
         0.03380   -0.06825   -0.06530
         0.06873    0.01507   -0.10400
    site 3:
        -0.00097   -0.01530    0.01615
        -0.00768   -0.01617   -0.00769
        -0.01202    0.01620   -0.01457
    site 4:
         0.00120   -0.01858   -0.01511
         0.00199   -0.00528    0.00061
         0.00901    0.01307    0.00806
    site 5:
         0.00785   -0.00863    0.00654
         0.00079   -0.03814    0.06258
        -0.00088    0.05810   -0.06792
    site 6:
        -0.01549    0.01599    0.00504
        -0.00235   -0.05119   -0.02683
        -0.00310   -0.01230   -0.04385
    site 7:
         0.00579    0.02181   -0.01749
         0.00232   -0.02303   -0.00354
        -0.00533   -0.00354   -0.04447
    site 8:
        -0.01439    0.01173   -0.01236
         0.00364   -0.00454    0.00445
         0.01016   -0.01801   -0.00813
    site 9:
         0.07672   -0.07523   -0.02646
        -0.01035    0.10444    0.01122
         0.03625   -0.03465    0.02793
    site 10:
         0.00834    0.00206   -0.00387
         0.00054    0.01271   -0.01600
        -0.00290    0.01218    0.00324
    site 11:
        -0.00005    0.00465    0.00251
        -0.01730    0.00706    0.02237
        -0.01633    0.01121    0.00325
    site 12:
        -0.01471   -0.02175    0.02692
        -0.00218   -0.00583    0.01250
         0.00273    0.00635   -0.02981
    site 13:
         0.00829   -0.01743   -0.00895
         0.00402    0.04453    0.02750
         0.00339    0.01245    0.01456
    site 14:
        -0.00369    0.01957    0.01683
        -0.00157   -0.02030   -0.00843
        -0.00112   -0.02747   -0.00589
    site 15:
        -0.00485    0.01005   -0.00859
        -0.00111    0.03840   -0.03619
        -0.00128   -0.05186   -0.02433
    site 16:
        -2.54144    0.53668    0.20342
         0.50309   -2.06058    0.10273
         0.11047    0.04966   -1.25470
    site 17:
        -1.86151   -0.10816   -0.18514
         0.00647   -2.43946   -0.01628
        -0.15978    0.09242   -1.54347
    site 18:
        -2.54095   -0.53636    0.19360
        -0.50785   -2.05634   -0.10257
         0.10283   -0.05925   -1.25267
    site 19:
        -1.85557    0.10386   -0.18589
        -0.00491   -2.40734    0.01858
        -0.16133   -0.08864   -1.53071
    site 20:
         2.31027    0.00525   -0.00588
         0.00568    2.59321   -0.01440
        -0.07116    0.00528    1.64656
    site 21:
         2.61994    0.21004    0.01508
         0.14959    2.50515    0.01775
         0.06254   -0.03903    1.54914
    site 22:
         2.37580   -0.00307   -0.03429
        -0.03043    2.50349    0.06335
        -0.05240    0.00537    1.51414
    site 23:
         2.61750   -0.20962    0.00659
        -0.14795    2.46552   -0.00867
         0.06149    0.03550    1.55458
    site 24:
         2.63821   -0.09056   -0.00362
         0.14936    2.69438   -0.37834
         0.01806   -0.08539    2.01713
    site 25:
         2.63549    0.09212   -0.01444
        -0.14543    2.70667    0.34915
         0.00898    0.10026    2.05471
    site 26:
        -0.46967    0.06565   -0.00296
         0.09872   -0.83914   -0.04376
         0.02344   -0.08009   -0.95220
    site 27:
        -1.33614   -0.00773    0.02630
        -0.00467   -1.27004    0.01657
        -0.00010    0.00504   -0.57984
    site 28:
        -1.27192   -0.01200    0.00470
         0.00527   -1.32113   -0.02910
         0.01408   -0.01669   -0.59670
    site 29:
        -1.27432    0.01050    0.00086
        -0.01333   -1.34226    0.00536
         0.00766    0.01689   -0.60871
    site 30:
        -0.49831   -0.05785   -0.00956
        -0.08184   -0.78879    0.07296
         0.02044    0.09157   -0.90977
    site 31:
        -1.47523   -0.00002   -0.11774
        -0.00912   -0.89480   -0.02157
        -0.09364   -0.00597   -0.76138
  Z* charge neutrality: 2.660e-4 e pre-enforcement
```

The principal values of the electronic permittivity ε∞ are 2.291, 2.454 and 2.557, with a mean of 2.434. Their square roots, 1.513, 1.566 and 1.599, are the refractive indices well below the gap and above the vibrations.

The log of the vibrations tells of the spins.

With spin, this code has no perturbation theory for an electric field in r²SCAN, so that is in the hybrid HSE06, without a U, on the same structure and in the same spin order.

## Born charges

A Born charge Z*(αβ) is the dipole along α that appears for each Å that the atom moves along β, which is also the force along β in a field along α. The charges have to sum to zero over the cell. Our DFT code's raw ones missed that by 0.00027 e, which it took off itself. The printed tensors come to the following in e, for one atom of each site:

| Site | Atoms | Mean | Principal values of the symmetric part |
| --- | --- | --- | --- |
| O1 | 1 | -0.007 | -0.02 -0.01 0.00 |
| O2 | 1 | -0.023 | -0.07 -0.01 0.00 |
| O3 | 1 | -0.097 | -0.23 -0.06 -0.01 |
| O4 | 1 | -0.011 | -0.02 -0.01 0.01 |
| O5 | 1 | 0.001 | -0.01 0.00 0.01 |
| O6 | 1 | -0.033 | -0.12 0.01 0.01 |
| O7 | 1 | -0.037 | -0.07 -0.03 -0.01 |
| O8 | 1 | -0.021 | -0.05 -0.03 0.01 |
| O9 | 1 | -0.009 | -0.02 -0.01 0.00 |
| O10 | 1 | 0.070 | 0.03 0.05 0.14 |
| O11 | 1 | 0.008 | 0.00 0.01 0.01 |
| O12 | 1 | 0.003 | -0.01 0.00 0.03 |
| O13 | 1 | -0.017 | -0.04 -0.01 0.00 |
| O14 | 1 | 0.022 | 0.00 0.01 0.06 |
| O15 | 1 | -0.010 | -0.04 0.00 0.01 |
| O16 | 1 | 0.003 | -0.05 -0.01 0.06 |
| O17 | 1 | -1.952 | -2.88 -1.77 -1.21 |
| O18 | 1 | -1.948 | -2.44 -1.94 -1.46 |
| O19 | 1 | -1.950 | -2.88 -1.77 -1.21 |
| O20 | 1 | -1.931 | -2.41 -1.93 -1.45 |
| Ca1 | 1 | 2.183 | 1.64 2.31 2.59 |
| Ca2 | 1 | 2.225 | 1.55 2.37 2.75 |
| Ca3 | 1 | 2.131 | 1.51 2.38 2.51 |
| Ca4 | 1 | 2.213 | 1.55 2.35 2.74 |
| Ga1 | 1 | 2.450 | 1.95 2.63 2.77 |
| Ga2 | 1 | 2.466 | 1.98 2.63 2.78 |
| Br1 | 1 | -0.754 | -0.98 -0.83 -0.45 |
| Br2 | 1 | -1.062 | -1.34 -1.27 -0.58 |
| Br3 | 1 | -1.063 | -1.32 -1.27 -0.60 |
| Br4 | 1 | -1.075 | -1.34 -1.27 -0.61 |
| Br5 | 1 | -0.732 | -0.95 -0.76 -0.48 |
| Br6 | 1 | -1.044 | -1.49 -0.90 -0.74 |

The mean Born charges are -0.40 on O (nominally -2), +2.19 on Ca (nominally +2), +2.46 on Ga (nominally +1) and -0.96 on Br (nominally +5). A Born charge differs from the ion's own charge because electrons shift along the bonds as their lengths change. The nominal charges are only those assumed for the formula, and needn't be the ions' own.

## The lattice's part

In a slow field the ions move too, along the modes that were calculated for the vibrations at Γ. A mode with the mass-weighted eigenvector e has the dipole p(α) = Σ Z*(αβ) e(β)/√m, summed over the atoms, and adds 4π(e²/4πε₀) p(α) p(β)/(V ω²) to the permittivity, where e²/4πε₀ = 14.400 eV Å.

For the mode that adds most, at 137 cm⁻¹ (A), |p|² is 0.09166 e²/amu, ω² is 0.06908 eV/Å²/amu and V is 642.24 Å³. So it adds 4π × 14.400 × 0.09166/(642.24 × 0.06908) = 0.374 to the trace, or 0.125 to the mean. All the real modes that carry a dipole follow.

| cm⁻¹ | Symmetry | Dipole p (e/√amu) | Δε xx | yy | zz | yz | xz | xy | Mean |
| --- | --- | --- | --- | --- | --- | --- | --- | --- | --- |
| 22.1 | A | -0.0083 -0.0071 0.0031 | 0.011 | 0.008 | 0.001 | -0.003 | -0.004 | 0.009 | 0.007 |
| 24.0 | A | -0.0029 -0.0024 -0.0028 | 0.001 | 0.001 | 0.001 | 0.001 | 0.001 | 0.001 | 0.001 |
| 27.8 | A | 0.0054 0.0124 -0.0006 | 0.003 | 0.015 | 0.000 | -0.001 | 0.000 | 0.007 | 0.006 |
| 30.0 | A | 0.0084 0.0044 0.0020 | 0.006 | 0.002 | 0.000 | 0.001 | 0.001 | 0.003 | 0.003 |
| 33.9 | A | -0.0003 -0.0101 0.0024 | 0.000 | 0.007 | 0.000 | -0.002 | 0.000 | 0.000 | 0.002 |
| 34.7 | A | -0.0138 -0.0013 0.0007 | 0.012 | 0.000 | 0.000 | 0.000 | -0.001 | 0.001 | 0.004 |
| 36.2 | A | -0.0243 -0.0158 -0.0106 | 0.035 | 0.015 | 0.007 | 0.010 | 0.015 | 0.023 | 0.019 |
| 40.4 | A | -0.0264 -0.0096 0.0227 | 0.033 | 0.004 | 0.024 | -0.010 | -0.028 | 0.012 | 0.020 |
| 41.1 | A | 0.0129 -0.0110 0.0050 | 0.008 | 0.005 | 0.001 | -0.002 | 0.003 | -0.006 | 0.005 |
| 45.1 | A | 0.0318 -0.0574 -0.0047 | 0.038 | 0.124 | 0.001 | 0.010 | -0.006 | -0.069 | 0.054 |
| 47.4 | A | -0.0377 0.0583 -0.0008 | 0.048 | 0.116 | 0.000 | -0.002 | 0.001 | -0.075 | 0.055 |
| 49.3 | A | 0.0442 0.0710 -0.0024 | 0.061 | 0.159 | 0.000 | -0.005 | -0.003 | 0.099 | 0.073 |
| 51.4 | A | -0.0257 0.0578 0.0188 | 0.019 | 0.097 | 0.010 | 0.031 | -0.014 | -0.043 | 0.042 |
| 55.1 | A | -0.0586 -0.0480 0.0167 | 0.087 | 0.058 | 0.007 | -0.020 | -0.025 | 0.071 | 0.051 |
| 56.6 | A | 0.0249 0.0193 -0.0105 | 0.015 | 0.009 | 0.003 | -0.005 | -0.006 | 0.012 | 0.009 |
| 57.5 | A | -0.0161 0.0058 -0.0097 | 0.006 | 0.001 | 0.002 | -0.001 | 0.004 | -0.002 | 0.003 |
| 61.5 | A | 0.0876 -0.0008 -0.0034 | 0.156 | 0.000 | 0.000 | 0.000 | -0.006 | -0.001 | 0.052 |
| 64.2 | A | 0.0260 0.0620 0.0010 | 0.013 | 0.071 | 0.000 | 0.001 | 0.000 | 0.030 | 0.028 |
| 64.4 | A | -0.0718 0.0249 -0.0169 | 0.095 | 0.011 | 0.005 | -0.008 | 0.022 | -0.033 | 0.037 |
| 66.6 | A | 0.0292 0.0188 0.0185 | 0.015 | 0.006 | 0.006 | 0.006 | 0.009 | 0.009 | 0.009 |
| 68.3 | A | 0.0497 -0.0489 -0.0061 | 0.041 | 0.039 | 0.001 | 0.005 | -0.005 | -0.040 | 0.027 |
| 70.2 | A | 0.0007 0.0264 -0.0119 | 0.000 | 0.011 | 0.002 | -0.005 | 0.000 | 0.000 | 0.004 |
| 70.4 | A | -0.0835 0.0198 0.0113 | 0.108 | 0.006 | 0.002 | 0.003 | -0.015 | -0.026 | 0.039 |
| 72.1 | A | 0.0533 0.0184 0.0038 | 0.042 | 0.005 | 0.000 | 0.001 | 0.003 | 0.014 | 0.016 |
| 73.8 | A | -0.0988 0.0073 -0.0094 | 0.137 | 0.001 | 0.001 | -0.001 | 0.013 | -0.010 | 0.046 |
| 75.7 | A | -0.0232 -0.0056 0.0017 | 0.007 | 0.000 | 0.000 | 0.000 | -0.001 | 0.002 | 0.003 |
| 77.1 | A | -0.0473 -0.0144 0.0085 | 0.029 | 0.003 | 0.001 | -0.002 | -0.005 | 0.009 | 0.011 |
| 78.5 | A | 0.0786 0.0156 0.0212 | 0.077 | 0.003 | 0.006 | 0.004 | 0.021 | 0.015 | 0.028 |
| 81.6 | A | -0.0357 -0.0214 -0.0050 | 0.015 | 0.005 | 0.000 | 0.001 | 0.002 | 0.009 | 0.007 |
| 82.1 | A | -0.0135 0.0138 0.0068 | 0.002 | 0.002 | 0.001 | 0.001 | -0.001 | -0.002 | 0.002 |
| 84.6 | A | -0.1044 0.0177 0.0215 | 0.117 | 0.003 | 0.005 | 0.004 | -0.024 | -0.020 | 0.042 |
| 86.9 | A | 0.0960 0.0075 -0.0368 | 0.093 | 0.001 | 0.014 | -0.003 | -0.036 | 0.007 | 0.036 |
| 89.2 | A | -0.0142 -0.0095 -0.0067 | 0.002 | 0.001 | 0.000 | 0.001 | 0.001 | 0.001 | 0.001 |
| 90.4 | A | -0.0401 0.0095 -0.0028 | 0.015 | 0.001 | 0.000 | 0.000 | 0.001 | -0.004 | 0.005 |
| 91.0 | A | 0.0357 -0.0004 -0.0116 | 0.012 | 0.000 | 0.001 | 0.000 | -0.004 | 0.000 | 0.004 |
| 92.6 | A | -0.0187 -0.0274 0.0043 | 0.003 | 0.007 | 0.000 | -0.001 | -0.001 | 0.005 | 0.003 |
| 95.7 | A | 0.0278 0.0374 -0.0096 | 0.006 | 0.012 | 0.001 | -0.003 | -0.002 | 0.009 | 0.006 |
| 96.9 | A | 0.0160 -0.0017 0.0012 | 0.002 | 0.000 | 0.000 | 0.000 | 0.000 | 0.000 | 0.001 |
| 97.9 | A | -0.0020 -0.0142 0.0146 | 0.000 | 0.002 | 0.002 | -0.002 | 0.000 | 0.000 | 0.001 |
| 99.5 | A | -0.0182 0.0638 0.0145 | 0.003 | 0.032 | 0.002 | 0.007 | -0.002 | -0.009 | 0.012 |
| 101.5 | A | -0.0368 0.0391 -0.0135 | 0.010 | 0.011 | 0.001 | -0.004 | 0.004 | -0.011 | 0.008 |
| 102.3 | A | -0.0058 -0.0454 0.0106 | 0.000 | 0.015 | 0.001 | -0.004 | 0.000 | 0.002 | 0.005 |
| 103.7 | A | -0.0210 -0.0522 -0.0204 | 0.003 | 0.019 | 0.003 | 0.008 | 0.003 | 0.008 | 0.009 |
| 104.3 | A | 0.0406 0.0499 -0.0175 | 0.012 | 0.018 | 0.002 | -0.006 | -0.005 | 0.014 | 0.010 |
| 105.8 | A | 0.0872 -0.0509 -0.0036 | 0.052 | 0.018 | 0.000 | 0.001 | -0.002 | -0.030 | 0.023 |
| 108.7 | A | -0.0108 0.0186 -0.0035 | 0.001 | 0.002 | 0.000 | 0.000 | 0.000 | -0.001 | 0.001 |
| 110.4 | A | -0.0025 -0.0268 0.0043 | 0.000 | 0.005 | 0.000 | -0.001 | 0.000 | 0.000 | 0.002 |
| 112.6 | A | 0.0248 0.0571 0.0260 | 0.004 | 0.020 | 0.004 | 0.009 | 0.004 | 0.009 | 0.009 |
| 113.8 | A | 0.0130 -0.0340 0.0100 | 0.001 | 0.007 | 0.001 | -0.002 | 0.001 | -0.003 | 0.003 |
| 115.5 | A | -0.0071 -0.1593 -0.0109 | 0.000 | 0.146 | 0.001 | 0.010 | 0.000 | 0.006 | 0.049 |
| 116.3 | A | -0.0058 0.0157 -0.0006 | 0.000 | 0.001 | 0.000 | 0.000 | 0.000 | -0.001 | 0.001 |
| 117.6 | A | 0.0051 0.1630 -0.0186 | 0.000 | 0.147 | 0.002 | -0.017 | -0.001 | 0.005 | 0.050 |
| 119.4 | A | -0.0328 -0.0466 -0.0008 | 0.006 | 0.012 | 0.000 | 0.000 | 0.000 | 0.008 | 0.006 |
| 120.3 | A | -0.0487 0.0408 -0.0010 | 0.013 | 0.009 | 0.000 | 0.000 | 0.000 | -0.011 | 0.007 |
| 122.6 | A | 0.0101 0.0614 -0.0019 | 0.001 | 0.019 | 0.000 | -0.001 | 0.000 | 0.003 | 0.007 |
| 125.2 | A | -0.0262 0.0036 -0.0002 | 0.003 | 0.000 | 0.000 | 0.000 | 0.000 | 0.000 | 0.001 |
| 134.7 | A | -0.0023 0.0624 0.0167 | 0.000 | 0.016 | 0.001 | 0.004 | 0.000 | -0.001 | 0.006 |
| 137.1 | A | -0.0135 0.3024 -0.0029 | 0.001 | 0.373 | 0.000 | -0.004 | 0.000 | -0.017 | 0.125 |
| 148.4 | A | 0.1485 0.0236 -0.0131 | 0.077 | 0.002 | 0.001 | -0.001 | -0.007 | 0.012 | 0.026 |
| 159.4 | A | -0.2408 0.0015 0.1073 | 0.175 | 0.000 | 0.035 | 0.000 | -0.078 | -0.001 | 0.070 |
| 166.8 | A | 0.0084 -0.0258 -0.0041 | 0.000 | 0.002 | 0.000 | 0.000 | 0.000 | -0.001 | 0.001 |
| 180.1 | A | -0.0538 0.0080 -0.0986 | 0.007 | 0.000 | 0.023 | -0.002 | 0.013 | -0.001 | 0.010 |
| 183.8 | A | 0.1086 0.2295 0.0335 | 0.027 | 0.119 | 0.003 | 0.017 | 0.008 | 0.057 | 0.050 |
| 186.2 | A | -0.3547 0.0558 -0.1059 | 0.278 | 0.007 | 0.025 | -0.013 | 0.083 | -0.044 | 0.103 |
| 201.4 | A | 0.1363 0.0033 0.0814 | 0.035 | 0.000 | 0.013 | 0.001 | 0.021 | 0.001 | 0.016 |
| 213.8 | A | 0.0547 -0.3379 -0.0292 | 0.005 | 0.191 | 0.001 | 0.017 | -0.003 | -0.031 | 0.066 |
| 218.0 | A | -0.3878 -0.0520 0.1556 | 0.242 | 0.004 | 0.039 | -0.013 | -0.097 | 0.032 | 0.095 |
| 230.6 | A | -0.2521 0.0146 -0.1946 | 0.092 | 0.000 | 0.055 | -0.004 | 0.071 | -0.005 | 0.049 |
| 231.8 | A | -0.0028 0.4343 -0.0007 | 0.000 | 0.269 | 0.000 | 0.000 | 0.000 | -0.002 | 0.090 |
| 255.0 | A | 0.2368 0.0375 0.1707 | 0.066 | 0.002 | 0.034 | 0.008 | 0.048 | 0.010 | 0.034 |
| 257.7 | A | -0.0257 0.3168 -0.0206 | 0.001 | 0.116 | 0.000 | -0.008 | 0.001 | -0.009 | 0.039 |
| 272.2 | A | 0.0070 -0.1183 -0.0007 | 0.000 | 0.014 | 0.000 | 0.000 | 0.000 | -0.001 | 0.005 |
| 285.5 | A | -0.2170 0.0164 0.0318 | 0.044 | 0.000 | 0.001 | 0.000 | -0.006 | -0.003 | 0.015 |
| 294.2 | A | 0.0090 0.2962 -0.0007 | 0.000 | 0.078 | 0.000 | 0.000 | 0.000 | 0.002 | 0.026 |
| 304.7 | A | -0.0726 0.0029 0.0185 | 0.004 | 0.000 | 0.000 | 0.000 | -0.001 | 0.000 | 0.002 |
| 343.7 | A | 0.0466 -0.0526 -0.0059 | 0.001 | 0.002 | 0.000 | 0.000 | 0.000 | -0.002 | 0.001 |
| 350.7 | A | -0.6736 -0.0015 0.0950 | 0.283 | 0.000 | 0.006 | 0.000 | -0.040 | 0.001 | 0.096 |
| 403.8 | A | -0.0103 0.7306 -0.0019 | 0.000 | 0.251 | 0.000 | -0.001 | 0.000 | -0.004 | 0.084 |
| 436.6 | A | -0.5400 -0.0188 -0.0409 | 0.117 | 0.000 | 0.001 | 0.000 | 0.009 | 0.004 | 0.039 |
| 462.2 | A | 0.0067 0.3775 0.0116 | 0.000 | 0.051 | 0.000 | 0.002 | 0.000 | 0.001 | 0.017 |
| 499.8 | A | 0.0704 0.0003 0.7859 | 0.002 | 0.000 | 0.189 | 0.000 | 0.017 | 0.000 | 0.064 |
| 619.7 | A | 0.0140 -0.7990 -0.0034 | 0.000 | 0.127 | 0.000 | 0.001 | 0.000 | -0.002 | 0.042 |
| 631.9 | A | 0.6804 0.0197 -0.2727 | 0.089 | 0.000 | 0.014 | -0.001 | -0.036 | 0.003 | 0.034 |
| 680.6 | A | 0.5662 -0.0028 0.2480 | 0.053 | 0.000 | 0.010 | 0.000 | 0.023 | 0.000 | 0.021 |
| 748.4 | A | -0.0080 0.3797 0.0051 | 0.000 | 0.020 | 0.000 | 0.000 | 0.000 | 0.000 | 0.007 |
| 1602.1 | A | 0.0456 -0.0329 -0.0074 | 0.000 | 0.000 | 0.000 | 0.000 | 0.000 | 0.000 | 0.000 |
| 1605.5 | A | 0.0075 0.0141 -0.0202 | 0.000 | 0.000 | 0.000 | 0.000 | 0.000 | 0.000 | 0.000 |
| 1606.3 | A | 0.0019 -0.0178 0.0009 | 0.000 | 0.000 | 0.000 | 0.000 | 0.000 | 0.000 | 0.000 |
| 1607.0 | A | -0.0086 0.0197 0.0043 | 0.000 | 0.000 | 0.000 | 0.000 | 0.000 | 0.000 | 0.000 |
| 1608.4 | A | -0.0074 -0.0078 -0.0107 | 0.000 | 0.000 | 0.000 | 0.000 | 0.000 | 0.000 | 0.000 |
| 1609.1 | A | 0.0054 -0.0044 -0.0088 | 0.000 | 0.000 | 0.000 | 0.000 | 0.000 | 0.000 | 0.000 |
| 1610.5 | A | -0.0010 -0.0088 -0.0022 | 0.000 | 0.000 | 0.000 | 0.000 | 0.000 | 0.000 | 0.000 |
| 1610.7 | A | 0.0092 -0.0009 -0.0095 | 0.000 | 0.000 | 0.000 | 0.000 | 0.000 | 0.000 | 0.000 |

With ε∞, the static permittivity is:

```
 5.529  -0.006  -0.075
-0.006   5.492   0.015
-0.075   0.015   2.866
```

Its principal values are 2.86, 5.49 and 5.53, with a mean of 4.63, of which the lattice gives 47%. It is the value at fixed cell shape, harmonic and at 0 K.

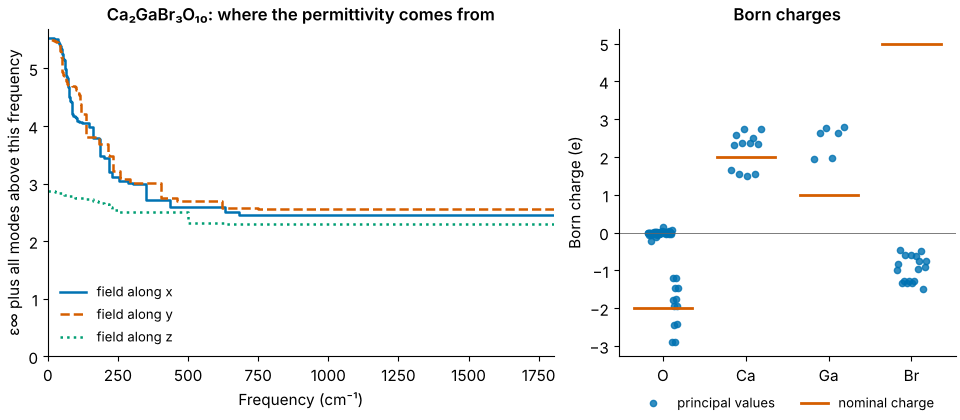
Left: the diagonal entries of the permittivity of polymorph S15 of Ca2GaBr3O10, as ε∞ plus what each real polar mode adds, summed from the highest mode down, so that they reach the static values at zero frequency. Right: the three principal values of the Born charge of each site, by element.

## Longitudinal modes

A long longitudinal wave of polarisation carries its own field, which stiffens it. For a wave along the unit vector q, the dynamical matrix gains 4π(e²/4πε₀) (q·p)(q·p)′/(V q·ε∞·q) between any two polar modes. The table has the polar modes' frequencies in cm⁻¹, in order, without that field and for waves along each axis. A row needn't be one mode throughout, since the field mixes them.

| No field | q along x | q along y | q along z |
| --- | --- | --- | --- |
| 22.1 | 22.1 | 22.1 | 22.1 |
| 24.0 | 24.0 | 24.0 | 24.0 |
| 27.8 | 27.8 | 27.9 | 27.8 |
| 30.0 | 30.1 | 30.0 | 30.0 |
| 33.9 | 33.9 | 33.9 | 33.9 |
| 34.7 | 34.7 | 34.7 | 34.7 |
| 36.2 | 36.3 | 36.2 | 36.2 |
| 40.4 | 40.5 | 40.4 | 40.6 |
| 41.1 | 41.1 | 41.1 | 41.1 |
| 45.1 | 45.2 | 45.4 | 45.1 |
| 47.4 | 47.6 | 47.8 | 47.4 |
| 49.3 | 49.6 | 50.0 | 49.3 |
| 51.4 | 51.5 | 52.1 | 51.5 |
| 55.1 | 55.4 | 55.5 | 55.2 |
| 56.6 | 56.6 | 56.6 | 56.6 |
| 57.5 | 57.5 | 57.5 | 57.5 |
| 61.5 | 62.1 | 61.5 | 61.5 |
| 64.2 | 64.2 | 64.4 | 64.2 |
| 64.4 | 65.0 | 64.8 | 64.5 |
| 66.6 | 66.7 | 66.7 | 66.7 |
| 68.3 | 68.5 | 68.6 | 68.3 |
| 70.2 | 70.2 | 70.2 | 70.2 |
| 70.4 | 70.9 | 70.5 | 70.4 |
| 72.1 | 72.3 | 72.1 | 72.1 |
| 73.8 | 74.9 | 73.8 | 73.8 |
| 75.7 | 75.8 | 75.7 | 75.7 |
| 77.1 | 77.3 | 77.1 | 77.1 |
| 78.5 | 79.3 | 78.5 | 78.6 |
| 81.6 | 81.7 | 81.6 | 81.6 |
| 82.1 | 82.1 | 82.1 | 82.1 |
| 84.6 | 85.4 | 84.6 | 84.6 |
| 86.9 | 88.4 | 86.9 | 87.1 |
| 89.2 | 89.3 | 89.2 | 89.2 |
| 90.4 | 90.6 | 90.4 | 90.4 |
| 91.0 | 91.4 | 91.0 | 91.0 |
| 92.6 | 92.7 | 92.7 | 92.6 |
| 95.7 | 95.8 | 95.8 | 95.8 |
| 96.9 | 97.0 | 96.9 | 96.9 |
| 97.9 | 97.9 | 97.9 | 97.9 |
| 99.5 | 99.6 | 99.7 | 99.5 |
| 101.5 | 101.6 | 101.6 | 101.5 |
| 102.3 | 102.3 | 102.4 | 102.3 |
| 103.7 | 103.7 | 103.8 | 103.7 |
| 104.3 | 104.4 | 104.5 | 104.3 |
| 105.8 | 106.6 | 106.0 | 105.8 |
| 108.7 | 108.7 | 108.7 | 108.7 |
| 110.4 | 110.4 | 110.4 | 110.4 |
| 112.6 | 112.6 | 112.7 | 112.7 |
| 113.8 | 113.8 | 113.9 | 113.8 |
| 115.5 | 115.5 | 116.2 | 115.5 |
| 116.3 | 116.3 | 116.4 | 116.3 |
| 117.6 | 117.6 | 119.1 | 117.6 |
| 119.4 | 119.5 | 119.9 | 119.4 |
| 120.3 | 120.5 | 120.8 | 120.3 |
| 122.6 | 122.6 | 123.1 | 122.6 |
| 125.2 | 125.3 | 125.2 | 125.2 |
| 134.7 | 134.7 | 134.8 | 134.7 |
| 137.1 | 137.1 | 144.3 | 137.1 |
| 148.4 | 149.4 | 148.5 | 148.4 |
| 159.4 | 162.4 | 159.4 | 160.3 |
| 166.8 | 166.8 | 166.9 | 166.8 |
| 180.1 | 180.1 | 180.1 | 180.7 |
| 183.8 | 184.0 | 185.7 | 183.9 |
| 186.2 | 192.3 | 186.9 | 187.1 |
| 201.4 | 202.4 | 201.4 | 201.8 |
| 213.8 | 213.8 | 217.3 | 213.8 |
| 218.0 | 224.3 | 218.4 | 219.4 |
| 230.6 | 231.8 | 230.6 | 231.8 |
| 231.8 | 236.9 | 241.4 | 233.3 |
| 255.0 | 257.6 | 255.1 | 257.0 |
| 257.7 | 259.2 | 264.4 | 257.8 |
| 272.2 | 272.2 | 273.5 | 272.2 |
| 285.5 | 287.9 | 285.5 | 285.5 |
| 294.2 | 294.2 | 299.6 | 294.2 |
| 304.7 | 304.9 | 304.7 | 304.7 |
| 343.7 | 343.7 | 343.8 | 343.7 |
| 350.7 | 369.9 | 350.7 | 351.1 |
| 403.8 | 403.9 | 422.4 | 403.8 |
| 436.6 | 449.4 | 436.6 | 436.6 |
| 462.2 | 462.2 | 468.7 | 462.2 |
| 499.8 | 500.0 | 499.8 | 519.9 |
| 619.7 | 619.7 | 631.9 | 619.7 |
| 631.9 | 642.7 | 637.2 | 634.1 |
| 680.6 | 691.1 | 680.6 | 682.4 |
| 748.4 | 748.4 | 752.0 | 748.4 |
| 1602.1 | 1602.1 | 1602.1 | 1602.1 |
| 1605.5 | 1605.5 | 1605.5 | 1605.5 |
| 1606.3 | 1606.3 | 1606.3 | 1606.3 |
| 1607.0 | 1607.0 | 1607.0 | 1607.0 |
| 1608.4 | 1608.4 | 1608.4 | 1608.4 |
| 1609.1 | 1609.1 | 1609.1 | 1609.1 |
| 1610.5 | 1610.5 | 1610.5 | 1610.5 |
| 1610.7 | 1610.7 | 1610.7 | 1610.7 |

The Lyddane–Sachs–Teller relation checks the bookkeeping: the product of the squared frequencies with the field, over that without it, has to equal ε(0)/ε∞ along q. Along x the product is 2.253, and 5.529/2.454 = 2.253. Along y the product is 2.149, and 5.492/2.555 = 2.149. Along z the product is 1.250, and 2.866/2.292 = 1.250.

Over all directions the highest polar vibration reaches 1611 cm⁻¹, against 1611 without the field.

## Error bars

The response was calculated again on the same structure on a mesh of 3×2×1, to see how much rests on the k-points. That run printed:

```
  ε∞ (high-frequency dielectric tensor):
        2.446830    -0.010621    -0.013217
       -0.010621     2.548174     0.006970
       -0.013217     0.006970     2.286509
  Born effective charges Z* (e; rows j = field, columns β = displacement):
    site 0:
        -0.00672    0.00012    0.00453
         0.00128   -0.00743    0.02279
         0.00200   -0.00568   -0.00552
    site 1:
        -0.00058   -0.00339   -0.00014
         0.02153   -0.01542   -0.03186
         0.01891   -0.01839   -0.05361
    site 2:
        -0.11862    0.07552    0.12351
         0.03358   -0.06806   -0.06530
         0.06957    0.01179   -0.10761
    site 3:
        -0.00101   -0.01524    0.01613
        -0.00760   -0.01629   -0.00762
        -0.01226    0.01665   -0.01478
    site 4:
         0.00121   -0.01857   -0.01510
         0.00200   -0.00521    0.00071
         0.00894    0.01291    0.00760
    site 5:
         0.00788   -0.00858    0.00647
         0.00084   -0.03747    0.06211
        -0.00098    0.05705   -0.06685
    site 6:
        -0.01551    0.01598    0.00505
        -0.00234   -0.05121   -0.02696
        -0.00308   -0.01265   -0.04370
    site 7:
         0.00565    0.02161   -0.01738
         0.00179   -0.02346   -0.00306
        -0.00446   -0.00270   -0.04534
    site 8:
        -0.01437    0.01167   -0.01236
         0.00362   -0.00439    0.00437
         0.01029   -0.01840   -0.00786
    site 9:
         0.07653   -0.07521   -0.02668
        -0.01003    0.10423    0.01128
         0.03513   -0.03141    0.03058
    site 10:
         0.00834    0.00198   -0.00392
         0.00054    0.01264   -0.01596
        -0.00291    0.01287    0.00257
    site 11:
        -0.00010    0.00474    0.00259
        -0.01729    0.00707    0.02235
        -0.01612    0.01091    0.00279
    site 12:
        -0.01455   -0.02161    0.02683
        -0.00173   -0.00542    0.01206
         0.00199    0.00567   -0.02892
    site 13:
         0.00829   -0.01743   -0.00895
         0.00401    0.04463    0.02753
         0.00339    0.01264    0.01455
    site 14:
        -0.00367    0.01958    0.01683
        -0.00159   -0.02038   -0.00854
        -0.00108   -0.02725   -0.00551
    site 15:
        -0.00491    0.00998   -0.00851
        -0.00116    0.03780   -0.03573
        -0.00109   -0.05088   -0.02527
    site 16:
        -2.54172    0.53718    0.20343
         0.50353   -2.06090    0.10410
         0.11056    0.04979   -1.25900
    site 17:
        -1.86119   -0.10793   -0.18453
         0.00683   -2.43907   -0.01526
        -0.16050    0.09309   -1.54761
    site 18:
        -2.54080   -0.53665    0.19365
        -0.50849   -2.05631   -0.10152
         0.10321   -0.05943   -1.25681
    site 19:
        -1.85531    0.10331   -0.18532
        -0.00492   -2.40649    0.01945
        -0.16181   -0.08939   -1.53473
    site 20:
         2.31021    0.00518   -0.00629
         0.00551    2.59326   -0.01509
        -0.07130    0.00536    1.64961
    site 21:
         2.61985    0.20966    0.01521
         0.14957    2.50507    0.01673
         0.06277   -0.03908    1.55244
    site 22:
         2.37552   -0.00301   -0.03446
        -0.03052    2.50369    0.06291
        -0.05282    0.00544    1.51687
    site 23:
         2.61745   -0.20943    0.00664
        -0.14787    2.46542   -0.00953
         0.06156    0.03587    1.55787
    site 24:
         2.63831   -0.09005   -0.00390
         0.14909    2.69380   -0.37979
         0.01818   -0.08513    2.02182
    site 25:
         2.63558    0.09172   -0.01514
        -0.14517    2.70637    0.34810
         0.00870    0.10028    2.05932
    site 26:
        -0.46971    0.06567   -0.00280
         0.09890   -0.83886   -0.04362
         0.02337   -0.08049   -0.95258
    site 27:
        -1.33620   -0.00759    0.02634
        -0.00454   -1.27036    0.01678
        -0.00040    0.00498   -0.58028
    site 28:
        -1.27195   -0.01184    0.00468
         0.00536   -1.32106   -0.02895
         0.01414   -0.01674   -0.59757
    site 29:
        -1.27430    0.01053    0.00076
        -0.01348   -1.34217    0.00548
         0.00775    0.01667   -0.60928
    site 30:
        -0.49817   -0.05794   -0.00945
        -0.08196   -0.78846    0.07319
         0.02035    0.09141   -0.91036
    site 31:
        -1.47544    0.00003   -0.11773
        -0.00929   -0.89557   -0.02114
        -0.09202   -0.00576   -0.76284
  Z* charge neutrality: 3.047e-4 e pre-enforcement
```

Its mean ε∞ is 2.4272, and its Born charges differ from the first run's by at most 0.005 e. Our DFT code warns that this run's mesh is coarse for a field.

The mean of ε∞ is 2.43 ± 0.01. Worked out again, it changes by 0.007 with the field's response from the other k-mesh.

The mean static permittivity is 4.63 ± 0.06. Worked out again, it changes by 0.053 with every frequency raised by 0.07%, as the tests moved the first frozen mode, with its noise added in quadrature; by 0.006 with the field's response from the other k-mesh. In quadrature those give 0.053.

The error bars are numerical, and rounded up. They leave out the functional's own error, which is usually the larger, and all effects of temperature.

```
Our DFT code, HSE06 with spin, ε∞ and the Born charges: 32 atoms (P1 at rest), 3×2×1 k-points, 500 eV, 86 s (median of 2 runs) on one NVIDIA H100 GPU
Our DFT code, HSE06 with spin, ε∞ and the Born charges on the finer mesh: 32 atoms (P1 at rest), 4×3×2 k-points, 500 eV, 4.1 min (median of 2 runs) on one NVIDIA H100 GPU
```

## Limits

The static value is harmonic, at 0 K and fixed cell shape, and leaves out any conduction by ions or electrons.
